# Bound pairs of defects: KV12Ag2Au9O36, polymorph S420

The nominal charges in KV12Ag2Au9O36 are K +1, V +5, Ag +1, Au +1 and O -2.

Defects of opposite charge attract, and two antisites that undo each other can sit side by side. So the cheapest neutral exchanges or pairs of vacancies were put in one cell and relaxed, the first on its chosen site and the second on the nearest site of its kind. A vacancy near its own interstitial wasn't tried. Such a pair may heal, but where it doesn't it can be much cheaper than the two apart. Such a cell is neutral, but its dipole still meets its images. That is taken away as for two point charges, of the size that the two have when apart, in the static permittivity, and half of it joins the error bar, taken at their nominal charges if those are larger.

The supercell of 120 atoms, the settings of VASP's r²SCAN+rVV10, the formation energy and the crystal's chemical potentials are those of the native point defects. There the perfect cell's energy was −1959.7430 eV, and HSE06's band edges gave E_v = 1.250 eV and a gap of 1.97 eV.

## The Ag-on-K antisite with the K-on-Ag antisite

The two sites are 3.62 Å apart in the perfect crystal. VASP printed this energy after each step of the relaxation, in eV, and then these last iterations.

```
   1 F= -.19569675E+04 E0= -.19569675E+04  d E =-.624135E-21
   1 F= -.19582307E+04 E0= -.19582307E+04  d E =-.195823E+04
   2 F= -.19583019E+04 E0= -.19583019E+04  d E =-.195830E+04
   3 F= -.19586070E+04 E0= -.19586070E+04  d E =-.195861E+04
   4 F= -.19587421E+04 E0= -.19587421E+04  d E =-.195874E+04
   5 F= -.19588771E+04 E0= -.19588771E+04  d E =-.195888E+04
   6 F= -.19589229E+04 E0= -.19589229E+04  d E =-.195892E+04
   7 F= -.19589883E+04 E0= -.19589883E+04  d E =-.195899E+04
   8 F= -.19590412E+04 E0= -.19590412E+04  d E =-.195904E+04
   9 F= -.19590967E+04 E0= -.19590967E+04  d E =-.195910E+04
  10 F= -.19591124E+04 E0= -.19591124E+04  d E =-.195911E+04
  11 F= -.19591326E+04 E0= -.19591326E+04  d E =-.195913E+04
  12 F= -.19591319E+04 E0= -.19591319E+04  d E =-.195913E+04
  13 F= -.19591535E+04 E0= -.19591535E+04  d E =-.195915E+04
  14 F= -.19591529E+04 E0= -.19591529E+04  d E =-.195915E+04
  15 F= -.19591627E+04 E0= -.19591627E+04  d E =-.195916E+04
  16 F= -.19591596E+04 E0= -.19591596E+04  d E =-.195916E+04
  17 F= -.19591660E+04 E0= -.19591660E+04  d E =-.195917E+04
  18 F= -.19591649E+04 E0= -.19591649E+04  d E =-.195916E+04
  19 F= -.19591676E+04 E0= -.19591676E+04  d E =-.195917E+04
   1 F= -.19591669E+04 E0= -.19591669E+04  d E =-.494707E-54

       N       E                     dE             d eps       ncg     rms          rms(c)
...
DAV:   4    -0.195917142325E+04    0.34985E-01   -0.18093E-01  1392   0.144E+00    0.792E-01
DAV:   5    -0.195917062846E+04    0.79479E-03   -0.13623E-01  1368   0.788E-01    0.630E-01
DAV:   6    -0.195916818304E+04    0.24454E-02   -0.30362E-02  1360   0.373E-01    0.381E-01
DAV:   7    -0.195916731812E+04    0.86493E-03   -0.15943E-02  1376   0.264E-01    0.219E-01
DAV:   8    -0.195916705034E+04    0.26778E-03   -0.34781E-03  1280   0.142E-01    0.143E-01
DAV:   9    -0.195916693872E+04    0.11162E-03   -0.14741E-03   888   0.885E-02
   1 F= -.19591669E+04 E0= -.19591669E+04  d E =-.494707E-54

  free  energy   TOTEN  =     -1959.16693872 eV
  energy  without entropy=    -1959.16693872  energy(sigma->0) =    -1959.16693872
```

With the other k-point the same atoms gave this.

```
   1 F= -.19591580E+04 E0= -.19591580E+04  d E =-.244570E-55
```

Among the native defects, the two relaxed states gave these values.

| State | E_defect − E_perfect (eV) | Far atoms' constant (V) | E_corr (eV) | E_f against the pure elements, at E_F = 0 (eV) |
|---|---|---|---|---|
| Ag-on-K antisite at 0 | −11.703 | 0.000 | 0.000 | 3.62 |
| K-on-Ag antisite at 0 | 11.936 | 0.000 | 0.000 | −3.39 |

The pair's cell lies −1959.1669 − (−1959.7430) = 0.576 eV from the perfect one, and its largest force ended at 0.063 eV/Å. The relaxation and the second sampling of k took 78 min of wall time on 16 CPU cores. Far apart the two are cheapest at charges 0 and 0, where they cost (−11.703) + (0.000) + (11.936) + (0.000) = 0.232 eV, counting each one's difference and its correction. Their binding energy is 0.232 − (0.576) = −0.34 ± 0.01 eV, where a positive value means that they attract. The error bar covers the k-points, the corrections and the three relaxations, and leaves out strain between images and the functional. An exchange adds and removes nothing, so the pair costs 0.58 eV under any conditions.

## The Ag-on-Au antisite with the Au-on-Ag antisite

The two sites are 3.10 Å apart in the perfect crystal. VASP printed this energy after each step of the relaxation, in eV, and then these last iterations.

```
   1 F= -.19582729E+04 E0= -.19582729E+04  d E =-.929185E-29
   1 F= -.19585312E+04 E0= -.19585312E+04  d E =-.195853E+04
   2 F= -.19587709E+04 E0= -.19587709E+04  d E =-.195877E+04
   3 F= -.19588319E+04 E0= -.19588319E+04  d E =-.195883E+04
   4 F= -.19589487E+04 E0= -.19589487E+04  d E =-.195895E+04
   5 F= -.19589607E+04 E0= -.19589607E+04  d E =-.195896E+04
   6 F= -.19590230E+04 E0= -.19590230E+04  d E =-.195902E+04
   7 F= -.19591188E+04 E0= -.19591188E+04  d E =-.195912E+04
   8 F= -.19591167E+04 E0= -.19591167E+04  d E =-.195912E+04
   9 F= -.19591670E+04 E0= -.19591670E+04  d E =-.195917E+04
  10 F= -.19591038E+04 E0= -.19591038E+04  d E =-.195910E+04
  11 F= -.19592437E+04 E0= -.19592437E+04  d E =-.195924E+04
  12 F= -.19592515E+04 E0= -.19592515E+04  d E =-.195925E+04
  13 F= -.19592788E+04 E0= -.19592788E+04  d E =-.195928E+04
  14 F= -.19592738E+04 E0= -.19592738E+04  d E =-.195927E+04
  15 F= -.19592926E+04 E0= -.19592926E+04  d E =-.195929E+04
  16 F= -.19592904E+04 E0= -.19592904E+04  d E =-.195929E+04
  17 F= -.19592975E+04 E0= -.19592975E+04  d E =-.195930E+04
  18 F= -.19592965E+04 E0= -.19592965E+04  d E =-.195930E+04
  19 F= -.19592996E+04 E0= -.19592996E+04  d E =-.195930E+04
   1 F= -.19592990E+04 E0= -.19592990E+04  d E =-.689312E-55

       N       E                     dE             d eps       ncg     rms          rms(c)
...
DAV:   4    -0.195931362222E+04    0.34091E-01   -0.36332E-01  1376   0.169E+00    0.118E+00
DAV:   5    -0.195930503395E+04    0.85883E-02   -0.20388E-01  1368   0.993E-01    0.799E-01
DAV:   6    -0.195929954761E+04    0.54863E-02   -0.62102E-02  1376   0.544E-01    0.339E-01
DAV:   7    -0.195929924602E+04    0.30160E-03   -0.19569E-02  1384   0.298E-01    0.296E-01
DAV:   8    -0.195929912837E+04    0.11765E-03   -0.72167E-03  1352   0.187E-01    0.204E-01
DAV:   9    -0.195929897896E+04    0.14941E-03   -0.22882E-03  1144   0.112E-01
   1 F= -.19592990E+04 E0= -.19592990E+04  d E =-.689312E-55

  free  energy   TOTEN  =     -1959.29897896 eV
  energy  without entropy=    -1959.29897896  energy(sigma->0) =    -1959.29897896
```

With the other k-point the same atoms gave this.

```
   1 F= -.19593016E+04 E0= -.19593016E+04  d E =-.318034E-25
```

Among the native defects, the two relaxed states gave these values.

| State | E_defect − E_perfect (eV) | Far atoms' constant (V) | E_corr (eV) | E_f against the pure elements, at E_F = 0 (eV) |
|---|---|---|---|---|
| Ag-on-Au antisite at 0 | 28.529 | 0.000 | 0.000 | −0.82 |
| Au-on-Ag antisite at 0 | −28.134 | 0.000 | 0.000 | 1.21 |

The pair's cell lies −1959.2990 − (−1959.7430) = 0.444 eV from the perfect one, and its largest force ended at 0.080 eV/Å. The relaxation and the second sampling of k took 42 min of wall time on 16 CPU cores. Far apart the two are cheapest at charges 0 and 0, where they cost (28.529) + (0.000) + (−28.134) + (0.000) = 0.395 eV, counting each one's difference and its correction. Their binding energy is 0.395 − (0.444) = −0.05 ± 0.01 eV, where a positive value means that they attract. The error bar covers the k-points, the corrections and the three relaxations, and leaves out strain between images and the functional. An exchange adds and removes nothing, so the pair costs 0.44 eV under any conditions.

## The Au-on-K antisite with the K-on-Au antisite

The two sites are 3.35 Å apart in the perfect crystal. VASP printed this energy after each step of the relaxation, in eV, and then these last iterations.

```
   1 F= -.19536211E+04 E0= -.19536211E+04  d E =-.340361E-20
   1 F= -.19562328E+04 E0= -.19562328E+04  d E =-.195623E+04
   2 F= -.19570503E+04 E0= -.19570503E+04  d E =-.195705E+04
   3 F= -.19574332E+04 E0= -.19574332E+04  d E =-.195743E+04
   4 F= -.19576195E+04 E0= -.19576195E+04  d E =-.195762E+04
   5 F= -.19576839E+04 E0= -.19576839E+04  d E =-.195768E+04
   6 F= -.19577627E+04 E0= -.19577627E+04  d E =-.195776E+04
   7 F= -.19578071E+04 E0= -.19578071E+04  d E =-.195781E+04
   8 F= -.19578307E+04 E0= -.19578307E+04  d E =-.195783E+04
   9 F= -.19578789E+04 E0= -.19578789E+04  d E =-.195788E+04
  10 F= -.19579636E+04 E0= -.19579636E+04  d E =-.195796E+04
  11 F= -.19581040E+04 E0= -.19581040E+04  d E =-.195810E+04
  12 F= -.19581329E+04 E0= -.19581329E+04  d E =-.195813E+04
  13 F= -.19582240E+04 E0= -.19582240E+04  d E =-.195822E+04
  14 F= -.19580485E+04 E0= -.19580485E+04  d E =-.195805E+04
  15 F= -.19584254E+04 E0= -.19584254E+04  d E =-.195843E+04
  16 F= -.19581825E+04 E0= -.19581825E+04  d E =-.195818E+04
  17 F= -.19584607E+04 E0= -.19584607E+04  d E =-.195846E+04
  18 F= -.19585156E+04 E0= -.19585156E+04  d E =-.195852E+04
  19 F= -.19585133E+04 E0= -.19585133E+04  d E =-.195851E+04
  20 F= -.19585479E+04 E0= -.19585479E+04  d E =-.195855E+04
  21 F= -.19585462E+04 E0= -.19585462E+04  d E =-.195855E+04
  22 F= -.19585647E+04 E0= -.19585647E+04  d E =-.195856E+04
  23 F= -.19585632E+04 E0= -.19585632E+04  d E =-.195856E+04
  24 F= -.19585718E+04 E0= -.19585718E+04  d E =-.195857E+04
  25 F= -.19585662E+04 E0= -.19585662E+04  d E =-.195857E+04
  26 F= -.19585774E+04 E0= -.19585774E+04  d E =-.195858E+04
  27 F= -.19585737E+04 E0= -.19585737E+04  d E =-.195857E+04
  28 F= -.19585811E+04 E0= -.19585811E+04  d E =-.195858E+04
  29 F= -.19585788E+04 E0= -.19585788E+04  d E =-.195858E+04
  30 F= -.19585827E+04 E0= -.19585827E+04  d E =-.195858E+04
   1 F= -.19585811E+04 E0= -.19585811E+04  d E =-.147667E-20

       N       E                     dE             d eps       ncg     rms          rms(c)
...
DAV:   4    -0.195858974081E+04    0.22141E-01   -0.25894E-01  1408   0.137E+00    0.953E-01
DAV:   5    -0.195858352175E+04    0.62191E-02   -0.10900E-01  1392   0.790E-01    0.597E-01
DAV:   6    -0.195858192026E+04    0.16015E-02   -0.44364E-02  1368   0.424E-01    0.313E-01
DAV:   7    -0.195858126333E+04    0.65694E-03   -0.10747E-02  1368   0.238E-01    0.223E-01
DAV:   8    -0.195858124091E+04    0.22418E-04   -0.50398E-03  1296   0.149E-01    0.186E-01
DAV:   9    -0.195858112529E+04    0.11562E-03   -0.16626E-03  1000   0.105E-01
   1 F= -.19585811E+04 E0= -.19585811E+04  d E =-.147667E-20

  free  energy   TOTEN  =     -1958.58112529 eV
  energy  without entropy=    -1958.58112529  energy(sigma->0) =    -1958.58112529
```

With the other k-point the same atoms gave this.

```
   1 F= -.19585979E+04 E0= -.19585979E+04  d E =-.190216E-23
```

Among the native defects, the two relaxed states gave these values.

| State | E_defect − E_perfect (eV) | Far atoms' constant (V) | E_corr (eV) | E_f against the pure elements, at E_F = 0 (eV) |
|---|---|---|---|---|
| Au-on-K antisite at 0 | −39.789 | 0.000 | 0.000 | 4.89 |
| K-on-Au antisite at 0 | 40.873 | 0.000 | 0.000 | −3.80 |

The pair's cell lies −1958.5811 − (−1959.7430) = 1.162 eV from the perfect one, and its largest force ended at 0.102 eV/Å. The relaxation and the second sampling of k took 61 min of wall time on 16 CPU cores. Far apart the two are cheapest at charges 0 and 0, where they cost (−39.789) + (0.000) + (40.873) + (0.000) = 1.084 eV, counting each one's difference and its correction. Their binding energy is 1.084 − (1.162) = −0.08 ± 0.03 eV, where a positive value means that they attract. The error bar covers the k-points, the corrections and the three relaxations, and leaves out strain between images and the functional. An exchange adds and removes nothing, so the pair costs 1.16 eV under any conditions.

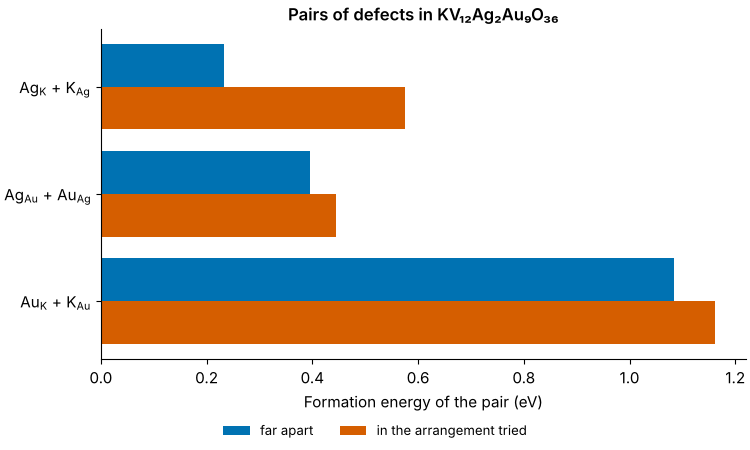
Each neutral pair's formation energy with its two defects far apart, and with the second on the nearest site of its kind to the first one's chosen site, which needn't be the closest pair in the crystal. The difference is their binding energy. A subscript is the site.

One arrangement of each pair was tried: the first defect on its chosen site, and the second on the nearest to that, which needn't be its own best. Another may bind more strongly.
